# The orderings of ZnSb12O19 on framework F3

The nominal charges in ZnSb12O19 are Zn +2, Sb +3 and O -2. This lists ways in which its elements can be arranged on one framework, each relaxed, atoms and cell together. These energies come from a learned interatomic potential, not from DFT, and are for static structures at zero pressure.

Framework F3 was taken from state S203. In its cell of 64 atoms, Zn and Sb share sites, which gives 325 arrangements. With the shared sites taken as alike it has space group P1, and 1 symmetry operations map the cell on itself. Symmetry leaves 325 distinct ones, and all were relaxed.

The mean cell, in Å and degrees: a 9.690, b 9.848, c 12.111, α 71.1, β 73.9, γ 84.8
Its other atoms, in fractional coordinates:
O 0.734 0.276 0.572
O 0.989 0.243 0.586
O 0.236 0.030 0.839
O 0.229 0.009 0.595
O 0.781 0.966 0.469
O 0.769 0.991 0.210
O 0.028 0.797 0.431
O 0.010 0.800 0.196
O 0.534 0.769 0.577
O 0.721 0.744 0.207
O 0.724 0.465 0.377
O 0.934 0.535 0.477
O 0.210 0.561 0.414
O 0.257 0.734 0.560
O 0.448 0.268 0.733
O 0.287 0.265 0.433
O 0.999 0.068 0.782
O 0.479 0.513 0.562
O 0.478 0.514 0.306
O 0.742 0.288 0.061
O 0.987 0.250 0.087
O 0.231 0.050 0.328
O 0.232 0.016 0.089
O 0.788 0.961 0.960
O 0.769 0.980 0.717
O 0.034 0.790 0.934
O 0.006 0.794 0.694
O 0.548 0.752 0.082
O 0.713 0.739 0.711
O 0.749 0.465 0.853
O 0.966 0.538 0.937
O 0.247 0.555 0.952
O 0.253 0.713 0.082
O 0.467 0.249 0.227
O 0.280 0.263 0.936
O 0.990 0.074 0.284
O 0.496 0.506 0.058
O 0.492 0.505 0.814
The shared sites:
1 0.007 0.987 0.454
2 0.634 0.914 0.104
3 0.064 0.605 0.531
4 0.901 0.374 0.438
5 0.379 0.095 0.893
6 0.167 0.179 0.649
7 0.829 0.800 0.316
8 0.818 0.160 0.727
9 0.207 0.804 0.212
10 0.560 0.349 0.506
11 0.454 0.711 0.467
12 0.686 0.545 0.701
13 0.304 0.440 0.299
14 0.015 0.981 0.954
15 0.626 0.917 0.613
16 0.058 0.596 0.045
17 0.919 0.360 0.924
18 0.382 0.100 0.380
19 0.170 0.184 0.147
20 0.829 0.789 0.823
21 0.814 0.172 0.225
22 0.204 0.807 0.701
23 0.557 0.329 0.023
24 0.410 0.671 0.959
25 0.647 0.576 0.174
26 0.331 0.428 0.782

Each line gives the elements on the shared sites in that order, the space group before relaxing if it isn't P1, the number of arrangements that symmetry makes the same as this one, the relaxed volume in Å³/atom, and the energy in meV per atom above the lowest state of ZnSb12O19 that the search found. These are the 100 lowest of the 325, in no order.

Sb Sb Sb Sb Sb Sb Sb Sb Sb Sb Sb Sb Sb Sb Sb Zn Sb Sb Sb Zn Sb Sb Sb Sb Sb Sb, ×1, 16.61, +21.1
Sb Sb Sb Sb Sb Sb Sb Sb Sb Sb Sb Sb Sb Sb Sb Sb Sb Sb Zn Zn Sb Sb Sb Sb Sb Sb, ×1, 16.60, +11.4
Sb Sb Sb Sb Sb Sb Sb Sb Zn Zn Sb Sb Sb Sb Sb Sb Sb Sb Sb Sb Sb Sb Sb Sb Sb Sb, ×1, 16.22, +14.1
Sb Sb Sb Sb Sb Sb Sb Zn Sb Sb Sb Zn Sb Sb Sb Sb Sb Sb Sb Sb Sb Sb Sb Sb Sb Sb, ×1, 15.98, +16.1
Sb Sb Zn Sb Sb Sb Sb Sb Zn Sb Sb Sb Sb Sb Sb Sb Sb Sb Sb Sb Sb Sb Sb Sb Sb Sb, ×1, 16.38, +20.8
Sb Sb Sb Sb Sb Sb Sb Sb Sb Sb Sb Sb Sb Sb Sb Sb Sb Sb Sb Zn Zn Sb Sb Sb Sb Sb, ×1, 16.25, +21.2
Sb Sb Sb Sb Sb Sb Sb Sb Zn Sb Sb Sb Zn Sb Sb Sb Sb Sb Sb Sb Sb Sb Sb Sb Sb Sb, ×1, 16.26, +1.9
Sb Sb Sb Sb Sb Sb Sb Sb Sb Sb Sb Zn Sb Sb Sb Sb Sb Sb Sb Sb Zn Sb Sb Sb Sb Sb, ×1, 16.07, +18.2
Sb Sb Sb Sb Sb Zn Sb Sb Zn Sb Sb Sb Sb Sb Sb Sb Sb Sb Sb Sb Sb Sb Sb Sb Sb Sb, ×1, 16.33, +16.3
Sb Sb Sb Sb Sb Sb Sb Sb Sb Sb Sb Sb Sb Sb Sb Sb Sb Sb Zn Sb Sb Sb Zn Sb Sb Sb, ×1, 16.55, +14.1
Sb Sb Sb Sb Sb Sb Sb Sb Sb Sb Sb Zn Sb Sb Sb Sb Sb Sb Zn Sb Sb Sb Sb Sb Sb Sb, ×1, 16.34, +8.5
Sb Sb Sb Sb Sb Sb Sb Sb Sb Sb Sb Sb Sb Zn Sb Sb Sb Sb Sb Zn Sb Sb Sb Sb Sb Sb, ×1, 16.38, +20.1
Sb Sb Sb Sb Sb Sb Sb Sb Sb Sb Sb Zn Sb Sb Sb Zn Sb Sb Sb Sb Sb Sb Sb Sb Sb Sb, ×1, 16.28, +20.2
Sb Sb Sb Sb Sb Sb Zn Sb Sb Sb Sb Sb Sb Sb Sb Sb Sb Sb Sb Sb Sb Sb Sb Sb Zn Sb, ×1, 16.26, +18.4
Sb Sb Sb Sb Sb Zn Sb Sb Sb Sb Sb Sb Sb Zn Sb Sb Sb Sb Sb Sb Sb Sb Sb Sb Sb Sb, ×1, 16.46, +17.6
Sb Sb Sb Sb Sb Sb Sb Sb Zn Sb Zn Sb Sb Sb Sb Sb Sb Sb Sb Sb Sb Sb Sb Sb Sb Sb, ×1, 15.92, +19.0
Zn Sb Sb Sb Sb Sb Sb Sb Sb Sb Sb Sb Sb Sb Sb Sb Sb Sb Sb Zn Sb Sb Sb Sb Sb Sb, ×1, 16.18, +18.2
Sb Sb Sb Sb Sb Sb Sb Sb Sb Sb Sb Sb Sb Sb Sb Sb Sb Sb Sb Sb Sb Zn Sb Sb Sb Zn, ×1, 16.47, +15.4
Sb Sb Sb Sb Sb Sb Sb Sb Sb Zn Sb Sb Sb Sb Sb Sb Sb Sb Zn Sb Sb Sb Sb Sb Sb Sb, ×1, 16.55, +11.3
Sb Sb Sb Sb Sb Sb Sb Sb Zn Sb Sb Sb Sb Sb Sb Sb Sb Sb Sb Zn Sb Sb Sb Sb Sb Sb, ×1, 16.14, +13.7
Sb Sb Zn Sb Sb Sb Sb Sb Sb Sb Sb Sb Sb Sb Sb Sb Sb Sb Zn Sb Sb Sb Sb Sb Sb Sb, ×1, 16.32, +16.5
Sb Sb Sb Sb Sb Zn Sb Sb Sb Sb Sb Sb Sb Sb Sb Sb Sb Sb Zn Sb Sb Sb Sb Sb Sb Sb, ×1, 16.43, +18.0
Sb Sb Sb Sb Sb Sb Sb Sb Sb Sb Sb Sb Zn Sb Sb Sb Sb Sb Zn Sb Sb Sb Sb Sb Sb Sb, ×1, 16.33, +15.3
Sb Sb Sb Sb Sb Sb Sb Sb Sb Sb Sb Zn Sb Sb Sb Sb Zn Sb Sb Sb Sb Sb Sb Sb Sb Sb, ×1, 16.23, +20.9
Sb Sb Sb Sb Sb Sb Sb Sb Zn Sb Sb Zn Sb Sb Sb Sb Sb Sb Sb Sb Sb Sb Sb Sb Sb Sb, ×1, 16.14, +16.3
Sb Sb Sb Sb Sb Sb Sb Sb Sb Sb Sb Sb Sb Sb Zn Sb Sb Sb Zn Sb Sb Sb Sb Sb Sb Sb, ×1, 16.89, +11.5
Sb Sb Sb Sb Sb Sb Sb Sb Sb Sb Sb Sb Sb Sb Sb Sb Zn Sb Sb Sb Sb Sb Zn Sb Sb Sb, ×1, 16.30, +18.7
Sb Sb Sb Sb Sb Sb Sb Sb Zn Sb Sb Sb Sb Sb Sb Sb Sb Sb Sb Sb Sb Sb Zn Sb Sb Sb, ×1, 16.21, +17.8
Sb Sb Sb Zn Sb Sb Sb Sb Sb Sb Sb Sb Sb Sb Sb Sb Sb Sb Zn Sb Sb Sb Sb Sb Sb Sb, ×1, 16.81, +17.9
Sb Sb Sb Sb Sb Zn Sb Sb Sb Sb Sb Sb Sb Sb Sb Sb Sb Sb Sb Sb Zn Sb Sb Sb Sb Sb, ×1, 16.38, +18.4
Sb Sb Sb Sb Sb Sb Zn Sb Sb Sb Sb Sb Sb Sb Sb Sb Sb Sb Sb Sb Sb Zn Sb Sb Sb Sb, ×1, 16.25, +17.8
Zn Sb Sb Sb Sb Sb Sb Sb Sb Sb Sb Zn Sb Sb Sb Sb Sb Sb Sb Sb Sb Sb Sb Sb Sb Sb, ×1, 15.87, +18.2
Zn Sb Sb Sb Sb Sb Sb Sb Sb Sb Sb Sb Sb Sb Sb Sb Sb Sb Sb Sb Sb Sb Zn Sb Sb Sb, ×1, 16.39, +20.7
Sb Sb Sb Sb Sb Sb Sb Sb Sb Sb Sb Zn Sb Sb Zn Sb Sb Sb Sb Sb Sb Sb Sb Sb Sb Sb, ×1, 16.07, +17.1
Sb Sb Sb Zn Sb Sb Sb Sb Sb Sb Sb Zn Sb Sb Sb Sb Sb Sb Sb Sb Sb Sb Sb Sb Sb Sb, ×1, 16.31, +11.6
Sb Sb Sb Sb Sb Sb Sb Sb Zn Sb Sb Sb Sb Sb Sb Sb Sb Sb Zn Sb Sb Sb Sb Sb Sb Sb, ×1, 16.32, +18.2
Sb Sb Sb Sb Sb Sb Sb Sb Sb Zn Sb Sb Sb Sb Sb Sb Sb Sb Sb Zn Sb Sb Sb Sb Sb Sb, ×1, 16.40, +17.6
Sb Sb Sb Sb Sb Zn Sb Sb Sb Sb Sb Zn Sb Sb Sb Sb Sb Sb Sb Sb Sb Sb Sb Sb Sb Sb, ×1, 16.21, +13.1
Sb Sb Sb Sb Sb Sb Sb Sb Zn Sb Sb Sb Sb Sb Sb Sb Sb Sb Sb Sb Zn Sb Sb Sb Sb Sb, ×1, 16.24, +17.9
Sb Sb Sb Sb Sb Sb Sb Sb Sb Sb Sb Zn Zn Sb Sb Sb Sb Sb Sb Sb Sb Sb Sb Sb Sb Sb, ×1, 16.05, +14.3
Zn Sb Sb Sb Sb Sb Sb Sb Sb Sb Sb Sb Sb Sb Sb Sb Sb Sb Zn Sb Sb Sb Sb Sb Sb Sb, ×1, 16.45, +20.8
Sb Sb Sb Sb Sb Sb Sb Sb Sb Zn Zn Sb Sb Sb Sb Sb Sb Sb Sb Sb Sb Sb Sb Sb Sb Sb, ×1, 16.36, +21.3
Sb Sb Sb Sb Sb Sb Sb Sb Zn Sb Sb Sb Sb Zn Sb Sb Sb Sb Sb Sb Sb Sb Sb Sb Sb Sb, ×1, 16.22, +18.7
Sb Sb Sb Sb Sb Zn Sb Sb Sb Sb Zn Sb Sb Sb Sb Sb Sb Sb Sb Sb Sb Sb Sb Sb Sb Sb, ×1, 16.50, +21.2
Sb Sb Sb Sb Sb Sb Sb Sb Sb Sb Sb Sb Zn Sb Sb Sb Sb Sb Sb Zn Sb Sb Sb Sb Sb Sb, ×1, 16.39, +13.8
Sb Sb Sb Sb Sb Sb Sb Zn Zn Sb Sb Sb Sb Sb Sb Sb Sb Sb Sb Sb Sb Sb Sb Sb Sb Sb, ×1, 16.20, +19.9
Sb Sb Zn Sb Sb Sb Sb Sb Sb Sb Sb Zn Sb Sb Sb Sb Sb Sb Sb Sb Sb Sb Sb Sb Sb Sb, ×1, 16.15, +11.9
Sb Sb Sb Sb Sb Zn Sb Sb Sb Sb Sb Sb Sb Sb Sb Sb Sb Sb Sb Zn Sb Sb Sb Sb Sb Sb, ×1, 16.29, +16.0
Sb Sb Zn Sb Sb Sb Sb Sb Sb Sb Sb Sb Sb Sb Sb Sb Sb Sb Sb Sb Sb Sb Zn Sb Sb Sb, ×1, 16.40, +17.7
Sb Sb Sb Sb Sb Sb Sb Sb Sb Zn Sb Zn Sb Sb Sb Sb Sb Sb Sb Sb Sb Sb Sb Sb Sb Sb, ×1, 16.06, +20.9
Sb Sb Sb Sb Sb Sb Sb Sb Sb Sb Sb Sb Sb Sb Sb Sb Sb Sb Sb Sb Sb Zn Sb Zn Sb Sb, ×1, 16.25, +20.5
Sb Sb Sb Sb Sb Sb Sb Sb Sb Sb Sb Zn Sb Sb Sb Sb Sb Sb Sb Sb Sb Sb Zn Sb Sb Sb, ×1, 16.35, +17.9
Sb Sb Sb Sb Sb Sb Sb Sb Sb Sb Sb Sb Zn Sb Zn Sb Sb Sb Sb Sb Sb Sb Sb Sb Sb Sb, ×1, 16.56, +20.4
Sb Sb Sb Sb Sb Sb Sb Sb Sb Sb Sb Sb Sb Sb Sb Sb Sb Sb Zn Sb Zn Sb Sb Sb Sb Sb, ×1, 16.93, +13.9
Sb Sb Sb Sb Sb Zn Sb Sb Sb Sb Sb Sb Sb Sb Zn Sb Sb Sb Sb Sb Sb Sb Sb Sb Sb Sb, ×1, 16.64, +18.1
Zn Sb Sb Sb Sb Sb Sb Sb Zn Sb Sb Sb Sb Sb Sb Sb Sb Sb Sb Sb Sb Sb Sb Sb Sb Sb, ×1, 16.18, +17.1
Sb Sb Sb Sb Sb Sb Sb Sb Sb Sb Sb Sb Sb Sb Sb Zn Sb Sb Zn Sb Sb Sb Sb Sb Sb Sb, ×1, 16.75, +17.8
Sb Sb Sb Sb Sb Sb Zn Sb Sb Sb Sb Sb Sb Sb Sb Sb Sb Sb Sb Sb Sb Sb Sb Sb Sb Zn, ×1, 16.46, +20.2
Sb Sb Sb Sb Sb Sb Sb Sb Sb Sb Sb Sb Sb Zn Sb Sb Sb Sb Zn Sb Sb Sb Sb Sb Sb Sb, ×1, 17.00, +12.9
Sb Sb Sb Sb Sb Sb Sb Sb Sb Sb Zn Zn Sb Sb Sb Sb Sb Sb Sb Sb Sb Sb Sb Sb Sb Sb, ×1, 15.77, +11.1
Sb Sb Sb Sb Sb Sb Sb Sb Sb Zn Sb Sb Zn Sb Sb Sb Sb Sb Sb Sb Sb Sb Sb Sb Sb Sb, ×1, 16.76, +18.4
Sb Sb Sb Sb Sb Sb Sb Zn Sb Sb Sb Sb Sb Sb Sb Sb Sb Sb Zn Sb Sb Sb Sb Sb Sb Sb, ×1, 16.54, +18.4
Sb Sb Sb Sb Sb Zn Sb Sb Sb Zn Sb Sb Sb Sb Sb Sb Sb Sb Sb Sb Sb Sb Sb Sb Sb Sb, ×1, 16.79, +16.0
Sb Sb Sb Sb Sb Sb Sb Sb Sb Sb Sb Sb Sb Sb Sb Sb Sb Sb Sb Sb Sb Sb Sb Zn Zn Sb, ×1, 16.05, +20.5
Sb Sb Zn Sb Sb Zn Sb Sb Sb Sb Sb Sb Sb Sb Sb Sb Sb Sb Sb Sb Sb Sb Sb Sb Sb Sb, ×1, 16.48, +19.9
Sb Sb Sb Sb Sb Sb Sb Sb Sb Sb Sb Sb Sb Sb Sb Sb Sb Sb Sb Zn Sb Sb Zn Sb Sb Sb, ×1, 16.26, +21.0
Sb Sb Sb Sb Sb Sb Sb Sb Sb Sb Sb Zn Sb Sb Sb Sb Sb Sb Sb Zn Sb Sb Sb Sb Sb Sb, ×1, 16.21, +12.0
Sb Sb Sb Sb Sb Sb Sb Sb Sb Zn Sb Sb Sb Sb Zn Sb Sb Sb Sb Sb Sb Sb Sb Sb Sb Sb, ×1, 16.72, +17.3
Sb Sb Sb Sb Sb Sb Zn Sb Sb Zn Sb Sb Sb Sb Sb Sb Sb Sb Sb Sb Sb Sb Sb Sb Sb Sb, ×1, 16.16, +17.7
Sb Sb Zn Sb Sb Sb Zn Sb Sb Sb Sb Sb Sb Sb Sb Sb Sb Sb Sb Sb Sb Sb Sb Sb Sb Sb, ×1, 16.39, +20.7
Sb Sb Sb Sb Sb Zn Sb Sb Sb Sb Sb Sb Sb Sb Sb Sb Sb Sb Sb Sb Sb Sb Sb Sb Sb Zn, ×1, 16.39, +12.1
Sb Sb Sb Sb Sb Sb Sb Sb Sb Sb Sb Sb Sb Sb Sb Sb Sb Sb Zn Sb Sb Zn Sb Sb Sb Sb, ×1, 16.60, +14.1
Sb Sb Sb Sb Sb Sb Sb Sb Zn Sb Sb Sb Sb Sb Sb Sb Sb Sb Sb Sb Sb Sb Sb Sb Zn Sb, ×1, 16.26, +15.5
Sb Sb Sb Sb Sb Zn Zn Sb Sb Sb Sb Sb Sb Sb Sb Sb Sb Sb Sb Sb Sb Sb Sb Sb Sb Sb, ×1, 16.50, +13.5
Sb Sb Sb Sb Sb Sb Sb Sb Zn Sb Sb Sb Sb Sb Sb Sb Sb Zn Sb Sb Sb Sb Sb Sb Sb Sb, ×1, 16.22, +20.9
Sb Sb Sb Sb Sb Sb Zn Sb Sb Sb Sb Sb Sb Sb Zn Sb Sb Sb Sb Sb Sb Sb Sb Sb Sb Sb, ×1, 16.62, +17.1
Sb Sb Sb Sb Sb Sb Zn Sb Sb Sb Sb Sb Sb Sb Sb Sb Sb Sb Sb Zn Sb Sb Sb Sb Sb Sb, ×1, 16.46, +15.6
Sb Sb Sb Sb Sb Sb Zn Sb Sb Sb Zn Sb Sb Sb Sb Sb Sb Sb Sb Sb Sb Sb Sb Sb Sb Sb, ×1, 16.19, +15.6
Sb Sb Sb Sb Sb Sb Sb Sb Sb Sb Sb Zn Sb Sb Sb Sb Sb Sb Sb Sb Sb Sb Sb Sb Sb Zn, ×1, 16.31, +14.7
Sb Sb Sb Sb Sb Sb Sb Sb Sb Sb Sb Sb Sb Sb Sb Sb Sb Sb Zn Sb Sb Sb Sb Zn Sb Sb, ×1, 16.59, +20.1
Sb Sb Sb Sb Sb Sb Sb Sb Zn Sb Sb Sb Sb Sb Sb Sb Sb Sb Sb Sb Sb Zn Sb Sb Sb Sb, ×1, 15.85, +17.8
Sb Sb Sb Sb Sb Sb Sb Sb Sb Sb Sb Sb Sb Sb Sb Sb Sb Sb Zn Sb Sb Sb Sb Sb Zn Sb, ×1, 16.61, +20.9
Zn Sb Sb Sb Sb Sb Sb Sb Sb Sb Sb Sb Sb Sb Sb Sb Sb Sb Sb Sb Sb Zn Sb Sb Sb Sb, ×1, 16.14, +20.8
Sb Sb Sb Sb Sb Sb Sb Sb Sb Sb Sb Sb Sb Sb Sb Zn Sb Sb Sb Sb Sb Sb Sb Sb Zn Sb, ×1, 16.20, +16.2
Sb Sb Sb Sb Sb Sb Zn Sb Sb Sb Sb Zn Sb Sb Sb Sb Sb Sb Sb Sb Sb Sb Sb Sb Sb Sb, ×1, 16.04, +11.7
Sb Sb Sb Sb Sb Sb Sb Sb Sb Sb Sb Zn Sb Sb Sb Sb Sb Sb Sb Sb Sb Sb Sb Sb Zn Sb, ×1, 16.13, +15.1
Sb Sb Sb Sb Sb Sb Sb Sb Sb Sb Sb Sb Sb Sb Sb Sb Sb Sb Sb Zn Sb Sb Sb Zn Sb Sb, ×1, 16.35, +18.9
Sb Sb Sb Sb Sb Sb Zn Sb Sb Sb Sb Sb Sb Sb Sb Sb Sb Sb Zn Sb Sb Sb Sb Sb Sb Sb, ×1, 16.25, +11.5
Sb Sb Sb Sb Sb Sb Sb Sb Sb Zn Sb Sb Sb Sb Sb Sb Sb Sb Sb Sb Sb Zn Sb Sb Sb Sb, ×1, 16.39, +21.4
Sb Sb Sb Sb Sb Sb Sb Sb Sb Sb Sb Zn Sb Sb Sb Sb Sb Sb Sb Sb Sb Sb Sb Zn Sb Sb, ×1, 16.49, +16.7
Sb Sb Sb Sb Sb Sb Zn Sb Sb Sb Sb Sb Sb Zn Sb Sb Sb Sb Sb Sb Sb Sb Sb Sb Sb Sb, ×1, 16.42, +19.1
Sb Sb Sb Sb Sb Sb Sb Sb Sb Sb Sb Sb Sb Sb Sb Sb Sb Sb Sb Zn Sb Sb Sb Sb Zn Sb, ×1, 16.49, +17.5
Sb Zn Sb Sb Sb Sb Sb Sb Sb Sb Sb Sb Sb Sb Sb Sb Sb Sb Sb Sb Sb Sb Sb Sb Zn Sb, ×1, 16.18, +17.5
Zn Sb Sb Sb Sb Sb Zn Sb Sb Sb Sb Sb Sb Sb Sb Sb Sb Sb Sb Sb Sb Sb Sb Sb Sb Sb, ×1, 16.40, +19.5
Sb Sb Sb Sb Sb Sb Sb Sb Sb Sb Sb Zn Sb Sb Sb Sb Sb Sb Sb Sb Sb Zn Sb Sb Sb Sb, ×1, 16.07, +15.2
Sb Sb Sb Sb Sb Sb Sb Sb Sb Sb Sb Sb Sb Sb Sb Sb Sb Sb Sb Sb Sb Zn Zn Sb Sb Sb, ×1, 15.91, +18.4
Sb Sb Sb Sb Sb Sb Zn Sb Zn Sb Sb Sb Sb Sb Sb Sb Sb Sb Sb Sb Sb Sb Sb Sb Sb Sb, ×1, 16.32, +12.1
Sb Sb Sb Sb Sb Sb Sb Sb Sb Zn Sb Sb Sb Sb Sb Sb Sb Zn Sb Sb Sb Sb Sb Sb Sb Sb, ×1, 16.27, +15.4
Sb Sb Sb Sb Sb Sb Sb Sb Sb Sb Sb Sb Sb Sb Sb Sb Sb Sb Sb Zn Sb Zn Sb Sb Sb Sb, ×1, 16.25, +17.0
Sb Sb Sb Sb Sb Zn Sb Sb Sb Sb Sb Sb Sb Sb Sb Sb Sb Sb Sb Sb Sb Sb Sb Zn Sb Sb, ×1, 16.77, +16.6

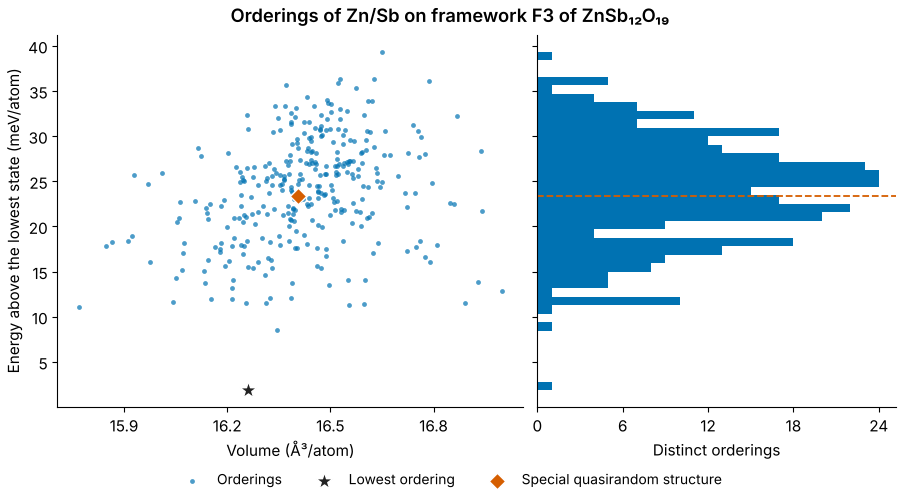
The 325 distinct orderings of Zn/Sb in the 64-atom cell of framework F3 lie from +1.9 to +39.4 meV/atom once relaxed. The special quasirandom structure lies at +23.3. The mean over all arrangements is +23.9.
